# Photoelasticity: NaB4SbF16, polymorph S81

The nominal charges in NaB4SbF16 are Na +1, B +3, Sb +3 and F -1.

The modes are from r²SCAN+rVV10, and the response to a field from r²SCAN, in our DFT code.

A strain changes the refractive indices. The photoelastic tensor p is the slope of the inverse of ε∞ against the strain.

The relaxed cell was strained in each of the six ways, in both senses, with the atoms held at their fractional places. The stress in GPa, positive in tension, and the forces in eV/Å are from r²SCAN+rVV10 on a mesh of 4×4×3 k-points. ε∞ is from r²SCAN on a mesh of 3×3×2. Shears are engineering strains, and tensors are listed as xx, yy, zz, yz, xz and xy. Our DFT code returned:

```
strain xx +1%
stress 1.6043 0.7658 0.6997 0.0318 -0.0024 0.0348
ε∞ 2.009510 1.922404 2.038501 -0.007697 -0.000349 -0.044590
B1 -0.09519 0.01345 0.03732
B2 0.09239 0.00902 -0.10614
B3 0.08430 0.07535 -0.01118
B4 -0.09239 -0.00902 0.10614
B5 -0.08430 -0.07535 0.01118
B6 -0.08991 0.07844 -0.04825
B7 0.09519 -0.01345 -0.03732
B8 0.08991 -0.07844 0.04825
F1 -0.00363 -0.03469 -0.02930
F2 -0.01495 0.02222 -0.03901
F3 0.00363 0.03469 0.02930
F4 0.15667 -0.02422 -0.07303
F5 0.05198 0.06898 -0.01191
F6 -0.03543 -0.00144 0.08369
F7 0.11384 -0.09455 -0.05101
F8 0.02647 0.00817 0.04960
F9 -0.15390 -0.14087 -0.01888
F10 0.01495 -0.02222 0.03901
F11 0.25236 -0.11202 0.12698
F12 0.22084 -0.00240 -0.14546
F13 -0.07998 -0.09339 -0.00351
F14 -0.00964 0.08056 0.00128
F15 -0.09775 0.02745 0.03583
F16 -0.05198 -0.06898 0.01191
F17 -0.10745 -0.08145 -0.08394
F18 0.10251 0.06636 -0.04412
F19 0.10745 0.08145 0.08394
F20 -0.02647 -0.00817 -0.04960
F21 0.29185 0.14961 -0.00009
F22 0.03543 0.00144 -0.08369
F23 0.00964 -0.08056 -0.00128
F24 -0.15667 0.02422 0.07303
F25 0.15390 0.14087 0.01888
F26 -0.10251 -0.06636 0.04412
F27 0.07998 0.09339 0.00351
F28 0.09775 -0.02745 -0.03583
F29 -0.25236 0.11202 -0.12698
F30 -0.11384 0.09455 0.05101
F31 -0.22084 0.00240 0.14546
F32 -0.29185 -0.14961 0.00009
Na1 0.00119 -0.01422 -0.00437
Na2 -0.00119 0.01422 0.00437
Sb1 -0.08870 -0.23535 0.01060
Sb2 0.08870 0.23535 -0.01060

strain xx -1%
stress -1.6852 -0.8240 -0.7448 -0.0350 0.0032 -0.0412
ε∞ 2.010477 1.931186 2.046458 -0.007805 -0.000525 -0.044118
B1 0.08693 -0.01318 -0.03762
B2 -0.09008 -0.01072 0.11276
B3 -0.09345 -0.08117 0.00549
B4 0.09008 0.01072 -0.11276
B5 0.09345 0.08117 -0.00549
B6 0.09479 -0.08336 0.05153
B7 -0.08693 0.01318 0.03762
B8 -0.09479 0.08336 -0.05153
F1 0.00476 0.03575 0.02988
F2 0.01426 -0.02295 0.04118
F3 -0.00476 -0.03575 -0.02988
F4 -0.16394 0.02303 0.08112
F5 -0.05130 -0.06958 0.00982
F6 0.04678 -0.00086 -0.08523
F7 -0.11573 0.09676 0.05200
F8 -0.02590 -0.00869 -0.05029
F9 0.15910 0.14824 0.02037
F10 -0.01426 0.02295 -0.04118
F11 -0.26096 0.11791 -0.13259
F12 -0.22969 0.00038 0.15142
F13 0.08979 0.09842 0.00364
F14 0.00727 -0.08281 -0.00001
F15 0.10120 -0.02910 -0.03614
F16 0.05130 0.06958 -0.00982
F17 0.10787 0.08264 0.08760
F18 -0.10369 -0.06617 0.04526
F19 -0.10787 -0.08264 -0.08760
F20 0.02590 0.00869 0.05029
F21 -0.30803 -0.16129 0.00019
F22 -0.04678 0.00086 0.08523
F23 -0.00727 0.08281 0.00001
F24 0.16394 -0.02303 -0.08112
F25 -0.15910 -0.14824 -0.02037
F26 0.10369 0.06617 -0.04526
F27 -0.08979 -0.09842 -0.00364
F28 -0.10120 0.02910 0.03614
F29 0.26096 -0.11791 0.13259
F30 0.11573 -0.09676 -0.05200
F31 0.22969 -0.00038 -0.15142
F32 0.30803 0.16129 -0.00019
Na1 -0.00179 0.01436 0.00345
Na2 0.00179 -0.01436 -0.00345
Sb1 0.09187 0.24630 -0.01002
Sb2 -0.09187 -0.24630 0.01002

strain yy +1%
stress 0.7738 2.2168 0.6239 -0.0086 0.0147 0.0830
ε∞ 2.006577 1.927327 2.037542 -0.007724 -0.000149 -0.044548
B1 -0.15235 -0.04535 0.16455
B2 -0.05660 0.06582 0.15497
B3 0.14158 -0.11015 0.02701
B4 0.05660 -0.06582 -0.15497
B5 -0.14158 0.11015 -0.02701
B6 0.01399 0.01603 0.05665
B7 0.15235 0.04535 -0.16455
B8 -0.01399 -0.01603 -0.05665
F1 0.02421 -0.38161 -0.10071
F2 -0.00978 0.26206 -0.13724
F3 -0.02421 0.38161 0.10071
F4 0.04798 -0.06876 -0.02780
F5 0.06589 0.40054 -0.10442
F6 -0.00842 -0.05887 0.03278
F7 0.11870 -0.31960 -0.11265
F8 -0.01645 -0.01373 0.05322
F9 -0.14164 -0.20708 -0.02564
F10 0.00978 -0.26206 0.13724
F11 0.07931 -0.11066 0.07547
F12 0.01107 -0.01490 -0.04469
F13 -0.01554 -0.11955 -0.02588
F14 -0.04226 0.39465 -0.02534
F15 -0.05016 0.04232 0.05052
F16 -0.06589 -0.40054 0.10442
F17 -0.10303 -0.18947 -0.09096
F18 0.08919 0.21211 -0.07686
F19 0.10303 0.18947 0.09096
F20 0.01645 0.01373 -0.05322
F21 0.14321 0.20292 0.00254
F22 0.00842 0.05887 -0.03278
F23 0.04226 -0.39465 0.02534
F24 -0.04798 0.06876 0.02780
F25 0.14164 0.20708 0.02564
F26 -0.08919 -0.21211 0.07686
F27 0.01554 0.11955 0.02588
F28 0.05016 -0.04232 -0.05052
F29 -0.07931 0.11066 -0.07547
F30 -0.11870 0.31960 0.11265
F31 -0.01107 0.01490 0.04469
F32 -0.14321 -0.20292 -0.00254
Na1 -0.00833 0.00098 -0.01196
Na2 0.00833 -0.00098 0.01196
Sb1 -0.12602 -0.27283 -0.01644
Sb2 0.12602 0.27283 0.01644

strain yy -1%
stress -0.8159 -2.3584 -0.6677 0.0092 -0.0109 -0.0909
ε∞ 2.013448 1.926362 2.047401 -0.007767 -0.000731 -0.044164
B1 0.16353 0.05726 -0.17828
B2 0.05880 -0.08456 -0.17574
B3 -0.15506 0.13978 -0.03073
B4 -0.05880 0.08456 0.17574
B5 0.15506 -0.13978 0.03073
B6 -0.01040 -0.01252 -0.06631
B7 -0.16353 -0.05726 0.17828
B8 0.01040 0.01252 0.06631
F1 -0.02713 0.41148 0.11009
F2 0.01136 -0.27562 0.14803
F3 0.02713 -0.41148 -0.11009
F4 -0.04950 0.06868 0.03000
F5 -0.07170 -0.42796 0.11224
F6 0.00849 0.05798 -0.03498
F7 -0.12540 0.33527 0.11964
F8 0.01728 0.01309 -0.05362
F9 0.15208 0.21678 0.02748
F10 -0.01136 0.27562 -0.14803
F11 -0.08210 0.11068 -0.07690
F12 -0.00906 0.01271 0.04344
F13 0.01155 0.12303 0.02385
F14 0.05013 -0.43117 0.02818
F15 0.05031 -0.04044 -0.04938
F16 0.07170 0.42796 -0.11224
F17 0.10828 0.19276 0.09458
F18 -0.09521 -0.22135 0.08397
F19 -0.10828 -0.19276 -0.09458
F20 -0.01728 -0.01309 0.05362
F21 -0.15074 -0.21077 -0.00324
F22 -0.00849 -0.05798 0.03498
F23 -0.05013 0.43117 -0.02818
F24 0.04950 -0.06868 -0.03000
F25 -0.15208 -0.21678 -0.02748
F26 0.09521 0.22135 -0.08397
F27 -0.01155 -0.12303 -0.02385
F28 -0.05031 0.04044 0.04938
F29 0.08210 -0.11068 0.07690
F30 0.12540 -0.33527 -0.11964
F31 0.00906 -0.01271 -0.04344
F32 0.15074 0.21077 0.00324
Na1 0.00696 -0.00180 0.01099
Na2 -0.00696 0.00180 -0.01099
Sb1 0.13234 0.28785 0.01670
Sb2 -0.13234 -0.28785 -0.01670

strain zz +1%
stress 0.7022 0.6216 2.0097 -0.0507 -0.1628 -0.1038
ε∞ 2.005739 1.922114 2.043557 -0.007594 -0.000604 -0.044757
B1 0.05445 0.03964 -0.26294
B2 0.10933 -0.08263 0.01174
B3 -0.14542 0.05467 0.04552
B4 -0.10933 0.08263 -0.01174
B5 0.14542 -0.05467 -0.04552
B6 0.00814 -0.01475 0.01888
B7 -0.05445 -0.03964 0.26294
B8 -0.00814 0.01475 -0.01888
F1 0.02301 -0.08984 -0.08264
F2 -0.00841 0.15880 -0.21732
F3 -0.02301 0.08984 0.08264
F4 0.12441 -0.05094 -0.17818
F5 0.01136 0.06474 -0.07897
F6 0.02035 -0.03043 0.17749
F7 0.03759 -0.07817 -0.11176
F8 -0.05650 -0.01892 0.50775
F9 -0.01852 -0.01671 -0.00785
F10 0.00841 -0.15880 0.21732
F11 0.10082 -0.06771 0.11419
F12 0.17208 0.00248 -0.24818
F13 -0.01805 -0.03757 -0.02407
F14 -0.00470 0.02503 -0.02074
F15 -0.05845 0.02299 0.04220
F16 -0.01136 -0.06474 0.07897
F17 -0.07690 -0.08822 -0.13560
F18 0.06314 0.09663 -0.08697
F19 0.07690 0.08822 0.13560
F20 0.05650 0.01892 -0.50775
F21 0.04371 0.01382 0.02976
F22 -0.02035 0.03043 -0.17749
F23 0.00470 -0.02503 0.02074
F24 -0.12441 0.05094 0.17818
F25 0.01852 0.01671 0.00785
F26 -0.06314 -0.09663 0.08697
F27 0.01805 0.03757 0.02407
F28 0.05845 -0.02299 -0.04220
F29 -0.10082 0.06771 -0.11419
F30 -0.03759 0.07817 0.11176
F31 -0.17208 -0.00248 0.24818
F32 -0.04371 -0.01382 -0.02976
Na1 -0.00417 -0.00284 0.00313
Na2 0.00417 0.00284 -0.00313
Sb1 0.01119 -0.07716 -0.06652
Sb2 -0.01119 0.07716 0.06652

strain zz -1%
stress -0.7424 -0.6700 -2.1337 0.0547 0.1792 0.1082
ε∞ 2.014252 1.931465 2.041363 -0.007892 -0.000275 -0.043959
B1 -0.06276 -0.04163 0.30193
B2 -0.11798 0.08755 -0.01155
B3 0.15655 -0.05416 -0.04082
B4 0.11798 -0.08755 0.01155
B5 -0.15655 0.05416 0.04082
B6 -0.00726 0.01556 -0.02136
B7 0.06276 0.04163 -0.30193
B8 0.00726 -0.01556 0.02136
F1 -0.02300 0.09151 0.08349
F2 0.00803 -0.16780 0.22352
F3 0.02300 -0.09151 -0.08349
F4 -0.13040 0.05304 0.18431
F5 -0.01155 -0.06562 0.07905
F6 -0.02410 0.03113 -0.19599
F7 -0.03816 0.07993 0.11414
F8 0.06298 0.02029 -0.54863
F9 0.01901 0.01730 0.00825
F10 -0.00803 0.16780 -0.22352
F11 -0.10435 0.06918 -0.11364
F12 -0.18181 -0.00496 0.25672
F13 0.01795 0.03808 0.02203
F14 0.00521 -0.02828 0.02050
F15 0.05994 -0.02117 -0.03631
F16 0.01155 0.06562 -0.07905
F17 0.07997 0.09186 0.13881
F18 -0.06735 -0.09894 0.08585
F19 -0.07997 -0.09186 -0.13881
F20 -0.06298 -0.02029 0.54863
F21 -0.04483 -0.01419 -0.03096
F22 0.02410 -0.03113 0.19599
F23 -0.00521 0.02828 -0.02050
F24 0.13040 -0.05304 -0.18431
F25 -0.01901 -0.01730 -0.00825
F26 0.06735 0.09894 -0.08585
F27 -0.01795 -0.03808 -0.02203
F28 -0.05994 0.02117 0.03631
F29 0.10435 -0.06918 0.11364
F30 0.03816 -0.07993 -0.11414
F31 0.18181 0.00496 -0.25672
F32 0.04483 0.01419 0.03096
Na1 0.00471 0.00288 -0.00229
Na2 -0.00471 -0.00288 0.00229
Sb1 -0.01137 0.08394 0.06870
Sb2 0.01137 -0.08394 -0.06870

strain yz +2%
stress 0.0513 -0.0605 -0.1386 1.4633 -0.2169 -0.0412
ε∞ 2.009325 1.926490 2.043214 -0.002656 -0.001607 -0.043782
B1 -0.09205 0.33026 0.05059
B2 0.05042 0.43234 -0.15799
B3 -0.00229 0.01403 0.03680
B4 -0.05042 -0.43234 0.15799
B5 0.00229 -0.01403 -0.03680
B6 0.34284 0.11951 -0.01799
B7 0.09205 -0.33026 -0.05059
B8 -0.34284 -0.11951 0.01799
F1 0.01630 -0.26001 -0.22245
F2 0.02149 -0.35038 0.35221
F3 -0.01630 0.26001 0.22245
F4 0.04446 -0.06035 -0.05239
F5 -0.06916 -0.22965 0.18707
F6 -0.01381 0.09612 -0.05468
F7 0.13421 -0.23535 -0.19536
F8 0.00919 0.13895 -0.03340
F9 -0.04091 -0.06071 -0.04042
F10 -0.02149 0.35038 -0.35221
F11 -0.12712 0.17943 -0.17295
F12 0.04624 -0.11251 0.00540
F13 -0.01845 -0.01844 -0.05152
F14 -0.00259 -0.03047 0.11033
F15 -0.05110 0.10090 0.08159
F16 0.06916 0.22965 -0.18707
F17 -0.09240 -0.19056 -0.19442
F18 -0.08182 -0.22505 0.20920
F19 0.09240 0.19056 0.19442
F20 -0.00919 -0.13895 0.03340
F21 0.01970 -0.00763 0.03515
F22 0.01381 -0.09612 0.05468
F23 0.00259 0.03047 -0.11033
F24 -0.04446 0.06035 0.05239
F25 0.04091 0.06071 0.04042
F26 0.08182 0.22505 -0.20920
F27 0.01845 0.01844 0.05152
F28 0.05110 -0.10090 -0.08159
F29 0.12712 -0.17943 0.17295
F30 -0.13421 0.23535 0.19536
F31 -0.04624 0.11251 -0.00540
F32 -0.01970 0.00763 -0.03515
Na1 0.00125 -0.00091 0.00053
Na2 -0.00125 0.00091 -0.00053
Sb1 -0.05631 -0.05022 -0.09121
Sb2 0.05631 0.05022 0.09121

strain yz -2%
stress -0.0824 -0.0246 0.0722 -1.4547 0.2251 0.0486
ε∞ 2.010822 1.927393 2.041905 -0.012908 0.000775 -0.044929
B1 0.10501 -0.32831 -0.05709
B2 -0.05097 -0.42434 0.12424
B3 0.00213 -0.00958 -0.03782
B4 0.05097 0.42434 -0.12424
B5 -0.00213 0.00958 0.03782
B6 -0.34284 -0.11599 0.00103
B7 -0.10501 0.32831 0.05709
B8 0.34284 0.11599 -0.00103
F1 -0.01846 0.28120 0.23147
F2 -0.01935 0.32474 -0.32269
F3 0.01846 -0.28120 -0.23147
F4 -0.04764 0.06182 0.05167
F5 0.06280 0.21610 -0.17927
F6 0.00748 -0.09360 0.04861
F7 -0.14355 0.24662 0.20406
F8 -0.00409 -0.13775 0.02582
F9 0.04017 0.06247 0.03951
F10 0.01935 -0.32474 0.32269
F11 0.11933 -0.17193 0.16689
F12 -0.04791 0.11150 -0.00245
F13 0.01620 0.02486 0.05167
F14 0.00936 0.02462 -0.10748
F15 0.05290 -0.10118 -0.08297
F16 -0.06280 -0.21610 0.17927
F17 0.09997 0.20187 0.20913
F18 0.07643 0.20800 -0.19503
F19 -0.09997 -0.20187 -0.20913
F20 0.00409 0.13775 -0.02582
F21 -0.02025 0.01087 -0.03559
F22 -0.00748 0.09360 -0.04861
F23 -0.00936 -0.02462 0.10748
F24 0.04764 -0.06182 -0.05167
F25 -0.04017 -0.06247 -0.03951
F26 -0.07643 -0.20800 0.19503
F27 -0.01620 -0.02486 -0.05167
F28 -0.05290 0.10118 0.08297
F29 -0.11933 0.17193 -0.16689
F30 0.14355 -0.24662 -0.20406
F31 0.04791 -0.11150 0.00245
F32 0.02025 -0.01087 0.03559
Na1 -0.00452 0.00015 -0.00161
Na2 0.00452 -0.00015 0.00161
Sb1 0.04802 0.05878 0.09719
Sb2 -0.04802 -0.05878 -0.09719

strain xz +2%
stress -0.0382 0.0017 -0.3889 -0.2247 1.5266 0.1098
ε∞ 2.010883 1.927601 2.040824 -0.008599 0.005498 -0.044342
B1 0.06451 -0.03839 0.00410
B2 -0.21656 0.01643 0.26982
B3 0.09335 0.00322 -0.29046
B4 0.21656 -0.01643 -0.26982
B5 -0.09335 -0.00322 0.29046
B6 -0.17899 0.26314 0.03724
B7 -0.06451 0.03839 -0.00410
B8 0.17899 -0.26314 -0.03724
F1 -0.07292 0.01221 0.03892
F2 -0.09784 0.02502 -0.02038
F3 0.07292 -0.01221 -0.03892
F4 -0.25732 0.06789 0.24113
F5 -0.02506 -0.09087 0.06549
F6 0.14986 -0.03483 0.09669
F7 -0.09795 0.12382 0.11964
F8 0.11194 -0.00869 -0.10411
F9 -0.03884 -0.04823 -0.03952
F10 0.09784 -0.02502 0.02038
F11 0.26588 -0.10193 0.22330
F12 -0.32179 0.03441 0.39765
F13 -0.00616 -0.08325 -0.05052
F14 -0.00472 -0.01399 -0.02970
F15 0.14157 -0.02475 -0.13439
F16 0.02506 0.09087 -0.06549
F17 -0.16927 -0.08208 -0.16798
F18 -0.08771 -0.03243 0.10516
F19 0.16927 0.08208 0.16798
F20 -0.11194 0.00869 0.10411
F21 0.01367 0.02036 0.11169
F22 -0.14986 0.03483 -0.09669
F23 0.00472 0.01399 0.02970
F24 0.25732 -0.06789 -0.24113
F25 0.03884 0.04823 0.03952
F26 0.08771 0.03243 -0.10516
F27 0.00616 0.08325 0.05052
F28 -0.14157 0.02475 0.13439
F29 -0.26588 0.10193 -0.22330
F30 0.09795 -0.12382 -0.11964
F31 0.32179 -0.03441 -0.39765
F32 -0.01367 -0.02036 -0.11169
Na1 0.00141 0.01526 -0.00357
Na2 -0.00141 -0.01526 0.00357
Sb1 0.01033 -0.09379 0.03742
Sb2 -0.01033 0.09379 -0.03742

strain xz -2%
stress -0.0272 -0.0497 0.2947 0.2175 -1.5270 -0.0997
ε∞ 2.009382 1.926121 2.044286 -0.006884 -0.006400 -0.044371
B1 -0.06838 0.03648 -0.00567
B2 0.20164 -0.01683 -0.24018
B3 -0.06940 -0.00717 0.28318
B4 -0.20164 0.01683 0.24018
B5 0.06940 0.00717 -0.28318
B6 0.18291 -0.27069 -0.03096
B7 0.06838 -0.03648 0.00567
B8 -0.18291 0.27069 0.03096
F1 0.07295 -0.00717 -0.03592
F2 0.10084 -0.02768 0.02605
F3 -0.07295 0.00717 0.03592
F4 0.23711 -0.06235 -0.22497
F5 0.02781 0.09132 -0.06731
F6 -0.15781 0.03518 -0.10492
F7 0.10039 -0.11967 -0.11782
F8 -0.11851 0.00616 0.09652
F9 0.04158 0.04808 0.03787
F10 -0.10084 0.02768 -0.02605
F11 -0.28572 0.10903 -0.23599
F12 0.30108 -0.03360 -0.36741
F13 0.01206 0.08810 0.06022
F14 0.00569 0.01010 0.03154
F15 -0.13268 0.02477 0.12823
F16 -0.02781 -0.09132 0.06731
F17 0.18027 0.08853 0.17926
F18 0.07900 0.02787 -0.09964
F19 -0.18027 -0.08853 -0.17926
F20 0.11851 -0.00616 -0.09652
F21 -0.02246 -0.02295 -0.11631
F22 0.15781 -0.03518 0.10492
F23 -0.00569 -0.01010 -0.03154
F24 -0.23711 0.06235 0.22497
F25 -0.04158 -0.04808 -0.03787
F26 -0.07900 -0.02787 0.09964
F27 -0.01206 -0.08810 -0.06022
F28 0.13268 -0.02477 -0.12823
F29 0.28572 -0.10903 0.23599
F30 -0.10039 0.11967 0.11782
F31 -0.30108 0.03360 0.36741
F32 0.02246 0.02295 0.11631
Na1 -0.00486 -0.01332 0.00181
Na2 0.00486 0.01332 -0.00181
Sb1 -0.01363 0.10153 -0.03294
Sb2 0.01363 -0.10153 0.03294

strain xy +2%
stress 0.0375 0.1241 -0.2325 -0.0503 0.1001 1.6270
ε∞ 2.009693 1.926370 2.040964 -0.007912 -0.000085 -0.038580
B1 0.01986 -0.35019 -0.07905
B2 0.09432 0.00958 0.06530
B3 0.18724 0.31394 -0.03447
B4 -0.09432 -0.00958 -0.06530
B5 -0.18724 -0.31394 0.03447
B6 0.16157 -0.02666 0.28599
B7 -0.01986 0.35019 0.07905
B8 -0.16157 0.02666 -0.28599
F1 -0.11098 0.01353 0.00377
F2 0.04913 -0.02750 0.00021
F3 0.11098 -0.01353 -0.00377
F4 -0.05590 0.11151 0.04254
F5 0.13446 0.18007 -0.08196
F6 0.01672 -0.01304 -0.01251
F7 -0.19824 0.26318 0.14163
F8 0.01769 -0.03593 0.00670
F9 -0.28859 -0.30037 -0.04422
F10 -0.04913 0.02750 -0.00021
F11 -0.24196 0.19690 -0.11062
F12 0.01696 0.06465 0.03658
F13 -0.10482 0.04006 -0.02821
F14 0.14860 -0.16910 0.01584
F15 0.08301 -0.08320 -0.00481
F16 -0.13446 -0.18007 0.08196
F17 -0.18181 -0.20930 -0.09096
F18 0.14306 0.18587 -0.04893
F19 0.18181 0.20930 0.09096
F20 -0.01769 0.03593 -0.00670
F21 0.33196 0.29365 0.01483
F22 -0.01672 0.01304 0.01251
F23 -0.14860 0.16910 -0.01584
F24 0.05590 -0.11151 -0.04254
F25 0.28859 0.30037 0.04422
F26 -0.14306 -0.18587 0.04893
F27 0.10482 -0.04006 0.02821
F28 -0.08301 0.08320 0.00481
F29 0.24196 -0.19690 0.11062
F30 0.19824 -0.26318 -0.14163
F31 -0.01696 -0.06465 -0.03658
F32 -0.33196 -0.29365 -0.01483
Na1 -0.03133 -0.00322 0.00757
Na2 0.03133 0.00322 -0.00757
Sb1 -0.39332 -0.18979 -0.08391
Sb2 0.39332 0.18979 0.08391

strain xy -2%
stress -0.1145 -0.2244 0.1916 0.0390 -0.1095 -1.6515
ε∞ 2.010507 1.927472 2.044078 -0.007541 -0.000830 -0.050108
B1 -0.01758 0.34230 0.06885
B2 -0.09224 -0.00889 -0.06634
B3 -0.21861 -0.32098 0.02858
B4 0.09224 0.00889 0.06634
B5 0.21861 0.32098 -0.02858
B6 -0.15638 0.02135 -0.28745
B7 0.01758 -0.34230 -0.06885
B8 0.15638 -0.02135 0.28745
F1 0.11474 -0.01362 0.00151
F2 -0.05107 0.02946 0.00095
F3 -0.11474 0.01362 -0.00151
F4 0.05191 -0.10713 -0.03709
F5 -0.13716 -0.18635 0.08326
F6 -0.00735 0.01779 0.00993
F7 0.19291 -0.25186 -0.13202
F8 -0.01681 0.03533 -0.00683
F9 0.31667 0.33625 0.05040
F10 0.05107 -0.02946 -0.00095
F11 0.22494 -0.18906 0.10358
F12 -0.01235 -0.06477 -0.03593
F13 0.09587 -0.02383 0.02611
F14 -0.14595 0.15323 -0.01502
F15 -0.07527 0.08199 0.00382
F16 0.13716 0.18635 -0.08326
F17 0.18997 0.22341 0.09927
F18 -0.15015 -0.19730 0.05306
F19 -0.18997 -0.22341 -0.09927
F20 0.01681 -0.03533 0.00683
F21 -0.36048 -0.31438 -0.01725
F22 0.00735 -0.01779 -0.00993
F23 0.14595 -0.15323 0.01502
F24 -0.05191 0.10713 0.03709
F25 -0.31667 -0.33625 -0.05040
F26 0.15015 0.19730 -0.05306
F27 -0.09587 0.02383 -0.02611
F28 0.07527 -0.08199 -0.00382
F29 -0.22494 0.18906 -0.10358
F30 -0.19291 0.25186 0.13202
F31 0.01235 0.06477 0.03593
F32 0.36048 0.31438 0.01725
Na1 0.03294 0.00598 -0.00543
Na2 -0.03294 -0.00598 0.00543
Sb1 0.41418 0.24075 0.08589
Sb2 -0.41418 -0.24075 -0.08589
```

For the strain xx, ε∞ xx has the slope (2.009510 − 2.010477)/0.02 = -0.0483. The slope of the inverse is −ε∞⁻¹ (slope) ε∞⁻¹. Here and for the indices, ε∞ is the unstrained one of the permittivity's run, from a mesh of 3×3×2, whose xx, yy, zz, yz, xz and xy are 2.0099, 1.9267, 2.0424, -0.0077, -0.0004, -0.0443. With the light's pairs xx, yy, zz, yz, xz and xy as rows and the strains as columns, and averaged over the symmetry, p with the atoms held is:

```
 0.012   0.085   0.106   0.009  -0.009   0.002
 0.119  -0.013   0.127   0.005  -0.010   0.004
 0.095   0.118  -0.026  -0.008   0.021   0.019
-0.001   0.000  -0.003  -0.065   0.009   0.002
-0.002  -0.007   0.004   0.013  -0.072  -0.005
 0.009   0.007   0.016  -0.007  -0.001  -0.074
```

The strain's forces shift the atoms by the inverse of the force constants times those forces, and the Raman tensors turn the shifts into a further change of ε∞, 4π/V times their product. That adds:

```
 0.173   0.174   0.110  -0.012   0.001   0.007
 0.121   0.257   0.124  -0.008   0.027   0.018
 0.115   0.122   0.213   0.005  -0.012  -0.003
-0.031   0.002   0.015   0.052  -0.015   0.002
-0.004   0.012   0.001  -0.012   0.053   0.010
-0.030   0.017  -0.015   0.004  -0.016   0.082
```

So the whole tensor is:

```
 0.186   0.260   0.216  -0.003  -0.009   0.009
 0.239   0.244   0.250  -0.003   0.017   0.022
 0.210   0.240   0.187  -0.003   0.009   0.015
-0.032   0.002   0.012  -0.013  -0.006   0.004
-0.007   0.005   0.005   0.001  -0.019   0.005
-0.021   0.024   0.000  -0.003  -0.017   0.007
```

The strain yy was repeated from a mesh of 4×4×3, which returned these values of ε∞ for its two senses:

```
2.006643 1.927367 2.037659 -0.007683 -0.000122 -0.044518
2.013514 1.926401 2.047517 -0.007728 -0.000704 -0.044134
```

Its largest entry is p₁₂ = 0.260. The tests of the frequencies move the ions' part by up to 0.0012, and the Raman tensors' error by up to 0.0149. That repeat moves its column by up to 0.0000. In quadrature, and rounded up, that is ±0.015. The cutoff and the size of the strains weren't tested.

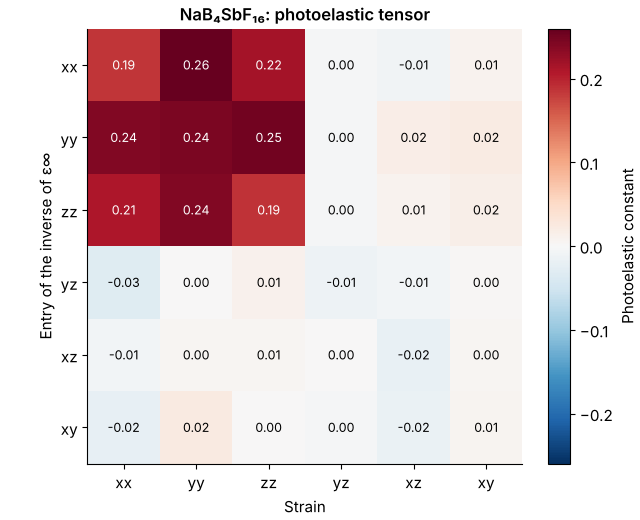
The photoelastic constants of polymorph S81 of NaB4SbF16, with the atoms free: the change of each entry of the inverse of ε∞ for each strain.

The same stresses and forces give the elastic constants in GPa, with the atoms free:

```
42.1  16.7  20.2   0.2  -0.7  -5.7
16.7  33.7  14.2   3.8   1.6  -1.5
20.2  14.2  56.8   2.2  -4.4  -2.9
 0.2   3.8   2.2  13.4  -4.4  -0.8
-0.7   1.6  -4.4  -4.4  18.8   0.4
-5.7  -1.5  -2.9  -0.8   0.4  14.3
```

Their inverse gives the strains for a pressure of 1 GPa as -1.2354, -2.1226, -0.8541, 0.7540, 0.1249, -0.8447%. Through p, ε∞ then changes by 0.03938, 0.03881 and 0.03932 along x, y and z, and over 2n that is 0.01389, 0.01398 and 0.01376 in the index for each GPa.

Sound bends light in proportion to n⁶p²/ρv³. The density ρ is 3062 kg/m³, and the speed v of a compression along each axis, taken as √(C/ρ) with that axis's own constant, is 3710, 3319 and 4306 m/s. With the light's polarisation as rows and the sound's direction as columns, the figures in 10⁻¹⁵ s³/kg are:

```
1.79  4.89  1.55
2.62  3.81  1.83
2.40  4.38  1.22
```

That leaves out the coupling to shear waves along an axis of low symmetry.

The error bars are numerical, and rounded up. They leave out the functional's own error, which is usually the larger, and all effects of temperature.

```
Our DFT code, r²SCAN+rVV10, the stress and forces of a strained cell: 44 atoms (P-1 at rest), 4×4×3 k-points, 500 eV, 4 s (median of 12 runs) on one NVIDIA GB200 GPU
Our DFT code, r²SCAN, ε∞ of a strained cell: 44 atoms (P-1 at rest), 3×3×2 k-points, 500 eV, 25 s (median of 12 runs) on one NVIDIA GB200 GPU
Our DFT code, r²SCAN, ε∞ of a strained cell, from a finer mesh: 44 atoms (P-1 at rest), 4×4×3 k-points, 500 eV, 56 s (median of 2 runs) on one NVIDIA GB200 GPU
```
